# The orderings of Sc2SnI8 on framework F1

The nominal charges in Sc2SnI8 are Sc +3, Sn +2 and I -1. This lists ways in which its elements can be arranged on one framework, each relaxed, atoms and cell together. These energies come from a learned interatomic potential, not from DFT, and are for static structures at zero pressure.

Framework F1 was taken from state S1. In its cell of 44 atoms, Sc and Sn share sites, which gives 495 arrangements. With the shared sites taken as alike it has space group P-1, and 4 symmetry operations map the cell on itself. Symmetry leaves 135 distinct ones, and all were relaxed.

The mean cell, in Å and degrees: a 8.002, b 13.151, c 16.736, α 75.5, β 90.6, γ 95.5
Its other atoms, in fractional coordinates:
I 0.064 0.224 0.095
I 0.006 0.782 0.476
I 0.746 0.468 0.034
I 0.690 0.596 0.342
I 0.051 0.649 0.154
I 0.387 0.418 0.218
I 0.256 0.542 0.965
I 0.179 0.523 0.410
I 0.825 0.479 0.590
I 0.947 0.352 0.846
I 0.996 0.218 0.524
I 0.619 0.586 0.784
I 0.312 0.408 0.655
I 0.127 0.658 0.716
I 0.876 0.345 0.281
I 0.927 0.777 0.906
I 0.568 0.720 0.095
I 0.514 0.292 0.471
I 0.241 0.959 0.031
I 0.187 0.096 0.344
I 0.558 0.150 0.154
I 0.877 0.912 0.217
I 0.753 0.034 0.967
I 0.681 0.019 0.408
I 0.319 0.979 0.592
I 0.447 0.849 0.848
I 0.486 0.708 0.530
I 0.117 0.084 0.782
I 0.815 0.903 0.659
I 0.627 0.158 0.722
I 0.373 0.839 0.281
I 0.431 0.278 0.902
The shared sites:
1 0.909 0.840 0.072
2 0.847 0.404 0.442
3 0.724 0.526 0.199
4 0.155 0.596 0.558
5 0.090 0.160 0.928
6 0.277 0.475 0.800
7 0.408 0.338 0.072
8 0.344 0.903 0.443
9 0.224 0.024 0.200
10 0.656 0.096 0.557
11 0.589 0.660 0.929
12 0.777 0.975 0.800

Each line gives the elements on the shared sites in that order, the space group before relaxing if it isn't P1, the number of arrangements that symmetry makes the same as this one, the relaxed volume in Å³/atom, and the energy in meV per atom above the lowest state of Sc2SnI8 that the search found. These are the 100 lowest of the 135, in no order.

Sc Sc Sc Sc Sc Sc Sn Sc Sc Sn Sn Sn, ×4, 38.48, +22.0
Sc Sc Sc Sc Sn Sn Sc Sc Sn Sc Sc Sn, ×4, 38.52, +13.6
Sc Sc Sc Sc Sn Sc Sn Sc Sn Sc Sn Sc, ×4, 38.37, +9.9
Sc Sc Sc Sc Sn Sn Sn Sc Sc Sn Sc Sc, ×4, 38.59, +18.6
Sc Sn Sc Sc Sn Sc Sc Sc Sn Sc Sn Sc, ×4, 38.61, +17.0
Sc Sn Sc Sc Sn Sn Sc Sc Sc Sn Sc Sc, ×4, 38.79, +36.7
Sc Sn Sc Sc Sn Sc Sc Sc Sn Sn Sc Sc, ×4, 38.81, +34.8
Sc Sn Sc Sc Sc Sn Sn Sc Sc Sc Sn Sc, ×4, 38.48, +21.7
Sc Sc Sc Sn Sn Sn Sn Sc Sc Sc Sc Sc, ×4, 38.38, +25.7
Sc Sc Sc Sn Sc Sc Sc Sc Sn Sn Sn Sc, ×4, 38.63, +34.0
Sc Sn Sc Sc Sn Sn Sc Sc Sc Sc Sn Sc, ×4, 38.45, +19.8
Sc Sc Sc Sc Sn Sc Sn Sc Sn Sn Sc Sc, ×4, 38.52, +19.8
Sc Sc Sc Sc Sn Sn Sn Sc Sc Sc Sn Sc, ×4, 38.27, +12.3
Sc Sc Sn Sc Sn Sn Sc Sc Sc Sn Sc Sc, ×4, 38.63, +22.6
Sn Sc Sc Sc Sn Sc Sn Sc Sc Sc Sn Sc, P-1, ×1, 38.19, 0.0
Sc Sc Sn Sc Sc Sn Sc Sc Sn Sc Sc Sn, P-1, ×1, 38.55, +11.4
Sc Sc Sn Sc Sn Sc Sc Sc Sn Sc Sn Sc, ×2, 38.45, +12.5
Sc Sc Sn Sc Sc Sn Sn Sc Sc Sn Sc Sc, ×4, 38.69, +20.9
Sc Sc Sc Sc Sc Sn Sc Sn Sc Sn Sn Sc, ×4, 38.77, +35.8
Sc Sn Sn Sc Sc Sc Sc Sc Sn Sc Sn Sc, ×4, 38.65, +25.4
Sc Sn Sc Sc Sn Sn Sc Sn Sc Sc Sc Sc, ×4, 38.74, +35.5
Sc Sn Sn Sc Sc Sn Sc Sc Sc Sc Sn Sc, ×4, 38.49, +26.2
Sn Sc Sc Sc Sc Sn Sc Sc Sn Sc Sn Sc, P-1, ×2, 38.31, +11.4
Sc Sc Sn Sc Sn Sn Sc Sc Sc Sc Sn Sc, ×4, 38.38, +13.3
Sc Sc Sc Sc Sn Sn Sn Sn Sc Sc Sc Sc, ×4, 38.51, +22.6
Sc Sc Sn Sc Sn Sc Sc Sc Sn Sn Sc Sc, ×4, 38.56, +21.3
Sc Sc Sn Sc Sc Sn Sn Sc Sc Sc Sn Sc, P-1, ×2, 38.44, +16.3
Sc Sc Sn Sn Sc Sn Sc Sc Sn Sc Sc Sc, ×4, 38.52, +28.1
Sc Sc Sc Sc Sc Sc Sn Sn Sc Sn Sn Sc, P-1, ×2, 38.69, +29.4
Sc Sc Sc Sc Sn Sn Sc Sn Sn Sc Sc Sc, ×4, 38.51, +26.7
Sn Sc Sc Sc Sn Sn Sc Sc Sc Sc Sn Sc, ×4, 38.30, +6.2
Sc Sc Sn Sc Sc Sn Sc Sc Sn Sc Sn Sc, ×4, 38.47, +14.8
Sc Sc Sc Sc Sn Sc Sc Sn Sc Sn Sn Sc, ×4, 38.52, +30.8
Sc Sc Sn Sc Sn Sc Sn Sc Sc Sn Sc Sc, ×4, 38.52, +16.8
Sn Sc Sc Sc Sn Sc Sc Sc Sn Sc Sn Sc, ×4, 38.26, +8.8
Sc Sc Sn Sc Sc Sn Sc Sc Sn Sn Sc Sc, ×4, 38.72, +22.0
Sn Sc Sc Sc Sn Sn Sc Sc Sc Sn Sc Sc, ×4, 38.63, +18.5
Sc Sc Sc Sn Sc Sc Sn Sc Sc Sn Sn Sc, ×4, 38.61, +28.2
Sc Sc Sc Sn Sn Sn Sc Sc Sn Sc Sc Sc, ×4, 38.49, +26.2
Sc Sn Sc Sc Sc Sn Sc Sc Sn Sc Sn Sc, ×4, 38.64, +23.6
Sc Sn Sc Sc Sn Sc Sn Sc Sc Sn Sc Sc, P-1, ×2, 38.74, +30.1
Sc Sc Sc Sn Sn Sc Sc Sc Sc Sn Sn Sc, ×2, 38.46, +25.5
Sc Sc Sc Sc Sc Sn Sn Sc Sn Sc Sn Sc, ×4, 38.43, +15.1
Sc Sc Sc Sc Sc Sn Sc Sc Sc Sn Sn Sn, ×4, 38.59, +25.0
Sc Sc Sc Sc Sn Sn Sc Sc Sn Sc Sn Sc, ×4, 38.36, +13.1
Sc Sc Sc Sc Sc Sn Sn Sc Sn Sn Sc Sc, ×4, 38.69, +20.9
Sc Sc Sc Sc Sn Sn Sn Sc Sc Sc Sc Sn, ×4, 38.38, +12.6
Sc Sc Sc Sc Sc Sc Sc Sc Sn Sn Sn Sn, ×4, 38.43, +28.6
Sn Sc Sn Sc Sc Sn Sc Sc Sc Sn Sc Sc, ×4, 38.69, +24.1
Sc Sc Sc Sc Sn Sn Sc Sc Sn Sn Sc Sc, ×4, 38.66, +20.3
Sc Sn Sc Sc Sn Sn Sc Sc Sc Sc Sc Sn, ×4, 38.56, +21.4
Sc Sn Sc Sc Sn Sc Sn Sc Sc Sc Sn Sc, ×4, 38.40, +12.8
Sn Sc Sc Sc Sc Sn Sc Sc Sc Sn Sn Sc, ×4, 38.55, +18.1
Sc Sn Sc Sc Sn Sc Sc Sn Sc Sc Sn Sc, ×2, 38.66, +28.7
Sc Sc Sn Sc Sn Sn Sc Sc Sn Sc Sc Sc, ×4, 38.49, +14.8
Sc Sc Sn Sc Sc Sn Sc Sc Sc Sn Sc Sn, ×4, 38.66, +27.2
Sc Sc Sc Sc Sc Sn Sc Sn Sn Sc Sn Sc, ×4, 38.45, +28.7
Sc Sc Sc Sc Sn Sc Sn Sn Sc Sn Sc Sc, ×4, 38.61, +32.3
Sn Sc Sc Sc Sc Sc Sc Sc Sn Sn Sn Sc, ×4, 38.44, +19.8
Sc Sc Sn Sc Sn Sc Sc Sc Sc Sn Sn Sc, ×4, 38.46, +16.7
Sc Sc Sc Sc Sn Sn Sc Sc Sc Sc Sn Sn, ×2, 38.30, +9.9
Sc Sc Sc Sc Sc Sn Sc Sc Sn Sn Sn Sc, ×4, 38.62, +22.4
Sc Sc Sc Sc Sn Sc Sc Sc Sn Sn Sc Sn, ×4, 38.43, +25.6
Sc Sc Sc Sc Sc Sn Sn Sc Sc Sc Sn Sn, ×4, 38.46, +13.2
Sc Sn Sc Sc Sc Sn Sc Sc Sc Sc Sn Sn, ×4, 38.57, +23.1
Sc Sn Sc Sc Sn Sc Sc Sc Sc Sn Sn Sc, ×4, 38.57, +31.5
Sc Sc Sc Sn Sc Sn Sc Sc Sn Sc Sn Sc, ×4, 38.42, +28.4
Sc Sc Sc Sn Sn Sc Sn Sc Sc Sn Sc Sc, ×4, 38.61, +28.6
Sc Sn Sc Sc Sc Sc Sn Sc Sc Sn Sn Sc, ×4, 38.63, +32.5
Sc Sc Sc Sc Sn Sn Sc Sc Sc Sn Sc Sn, ×4, 38.57, +25.1
Sc Sc Sc Sc Sc Sc Sn Sc Sn Sc Sn Sn, P-1, ×2, 38.49, +12.6
Sc Sc Sc Sc Sn Sc Sn Sc Sc Sn Sn Sc, ×4, 38.43, +10.0
Sc Sc Sc Sc Sn Sn Sn Sc Sn Sc Sc Sc, P-1, ×2, 38.45, +16.4
Sc Sc Sc Sc Sc Sn Sn Sc Sc Sn Sc Sn, ×4, 38.66, +25.1
Sc Sc Sc Sn Sn Sn Sc Sc Sc Sc Sn Sc, ×4, 38.28, +23.0
Sc Sc Sc Sn Sn Sc Sc Sc Sn Sn Sc Sc, ×4, 38.70, +31.6
Sc Sc Sc Sn Sc Sn Sn Sc Sc Sc Sn Sc, ×4, 38.34, +25.2
Sc Sc Sc Sc Sn Sc Sc Sc Sn Sn Sn Sc, ×4, 38.44, +16.6
Sc Sc Sc Sc Sc Sn Sc Sc Sn Sn Sc Sn, ×4, 38.64, +27.0
Sc Sc Sc Sc Sc Sc Sn Sc Sn Sn Sn Sc, ×4, 38.59, +17.5
Sn Sc Sc Sc Sn Sc Sc Sn Sc Sn Sc Sc, P-1, ×2, 38.55, +34.3
Sc Sc Sc Sc Sc Sn Sn Sc Sc Sn Sn Sc, ×4, 38.63, +18.2
Sc Sc Sc Sc Sc Sn Sc Sc Sn Sc Sn Sn, ×4, 38.45, +14.7
Sc Sc Sc Sc Sn Sc Sn Sc Sc Sn Sc Sn, ×4, 38.41, +21.2
Sc Sc Sc Sc Sn Sn Sc Sc Sc Sn Sn Sc, ×4, 38.50, +16.6
Sc Sc Sc Sn Sc Sc Sn Sc Sn Sc Sn Sc, ×4, 38.50, +20.4
Sc Sc Sc Sn Sc Sn Sn Sc Sc Sn Sc Sc, ×4, 38.72, +36.3
Sc Sn Sn Sc Sn Sn Sc Sc Sc Sc Sc Sc, ×4, 38.47, +28.5
Sc Sc Sn Sn Sc Sc Sc Sc Sn Sn Sc Sc, ×2, 38.77, +36.4
Sn Sn Sc Sc Sc Sc Sc Sc Sc Sn Sn Sc, P-1, ×2, 38.57, +35.8
Sc Sn Sc Sc Sc Sn Sc Sn Sc Sc Sn Sc, ×4, 38.71, +35.0
Sc Sc Sn Sc Sn Sn Sn Sc Sc Sc Sc Sc, ×4, 38.37, +14.9
Sc Sc Sc Sc Sn Sn Sc Sn Sc Sc Sn Sc, ×4, 38.46, +20.0
Sn Sc Sc Sc Sn Sc Sc Sc Sc Sn Sn Sc, ×4, 38.31, +14.1
Sc Sc Sn Sc Sc Sc Sc Sc Sn Sn Sn Sc, ×4, 38.59, +21.7
Sn Sc Sc Sc Sc Sc Sn Sc Sc Sn Sn Sc, ×4, 38.42, +13.0
Sc Sc Sc Sc Sc Sn Sn Sn Sc Sc Sn Sc, ×4, 38.53, +19.7
Sc Sc Sc Sc Sn Sc Sc Sn Sn Sc Sn Sc, ×4, 38.45, +21.2
Sc Sc Sn Sc Sc Sn Sc Sc Sc Sn Sn Sc, ×4, 38.69, +20.5
Sc Sc Sc Sc Sc Sn Sn Sn Sc Sn Sc Sc, ×4, 38.80, +34.7

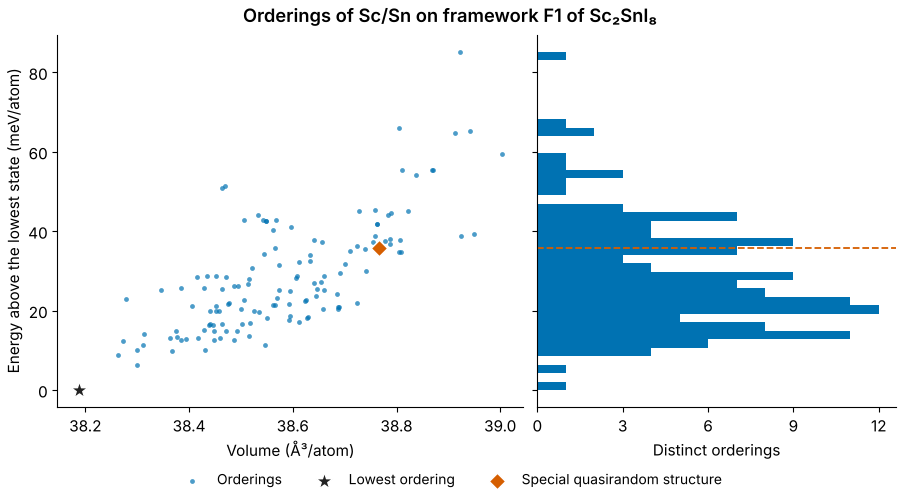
The 135 distinct orderings of Sc/Sn in the 44-atom cell of framework F1 lie from 0.0 to +85.2 meV/atom once relaxed. The special quasirandom structure lies at +35.8. The mean over all arrangements is +28.4.
